# Growing a film: the amorphous limit and substrates: K16CaPb11Br32O4, polymorph F1

The nominal charges in K16CaPb11Br32O4 are K +1, Ca +2, Pb +2, Br -1 and O -2.

Five copies of S1, of 128 atoms each, were melted in the learned potential at 2000 K, which is superheated and no melting point, and held there for 8 ps. Each liquid was relaxed as it stood, and also cooled from 1500 to 400 K at 34.4 K/ps and then relaxed.

To melt it, the crystal was expanded and heated in steps. The slowest element's mean square displacement in each step, as the median of the five, and then in each held liquid over its second half:
```
1200 K  0.88 Å²
1600 K  3.66 Å²
2000 K  6.30 Å²
in the liquids: 7.5 7.6 7.3 5.3 5.8 Å²
```

Energies in meV/atom at 0 K. Strongest Bragg peak (S1 has 0.55; above 0.5 not counted as a glass). Share of the nominal anions bonded to another one.
```
melt  quench   E - E(S1)  V/V(S1)  Bragg peak  paired anions
   1  at once      +70.8     1.05        0.14           0.00
   2  at once      +45.5     1.05        0.15           0.00
   3  at once      +57.5     1.06        0.19           0.00
   4  at once      +48.3     1.05        0.15           0.00
   5  at once      +57.8     1.04        0.14           0.00
   1  cooled       +44.0     1.08        0.16           0.00
   2  cooled       +45.4     1.07        0.14           0.00
   3  cooled       +44.2     1.05        0.20           0.00
   4  cooled       +47.5     1.06        0.20           0.00
   5  cooled       +32.9     1.05        0.15           0.00
at once: 5 glasses, lowest +45.5, mean +56.0, standard deviation 9.9
cooled: 5 glasses, lowest +32.9, mean +42.8, standard deviation 5.7
```

The samples are small and were cooled in picoseconds, so a real amorphous film would lie lower, and the limit is an upper bound. The standard deviation is between melts, and leaves out the error of the potential. Only lattices were compared, with nothing calculated of the interface or of reactions at it. Matches in large cells often arise by chance.

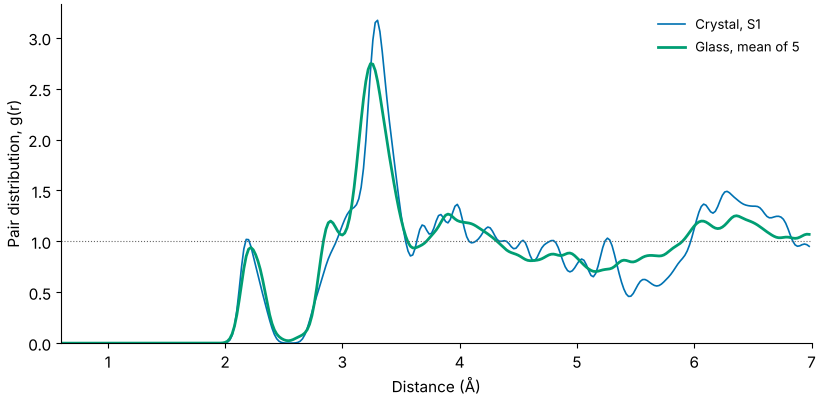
The pair distribution of all atoms in S1 and in the cooled glasses, broadened by 0.05 Å.

Each close polymorph's matches follow. Planes are indexed in the conventional cell on the first line, and a positive strain stretches the film.

```
F1: P1, a b c 11.716 12.006 17.185, angles 99.7 100.9 115.5, from DFT, at this ordering's positions with shared sites taken as one
substrates that match: 0 of 29
```

```
F3: P1, a b c 8.321 16.256 16.290, angles 81.5 78.0 78.1, from DFT, at this ordering's positions with shared sites taken as one
substrates that match: 0 of 29
```

```
F2: P1, a b c 8.898 15.640 17.549, angles 112.7 104.5 90.1, from DFT, at this ordering's positions with shared sites taken as one
substrates that match: 0 of 29
```

```
S242: P1, a b c 12.196 12.247 17.168, angles 105.6 93.6 118.1, from DFT
substrates that match: 0 of 29
```

```
S232: P1, a b c 12.240 12.487 16.782, angles 95.2 105.8 116.7, from DFT
substrates that match: 0 of 29
```

```
S274: P1, a b c 12.264 12.492 16.827, angles 94.9 108.2 116.3, from DFT
substrates that match: 0 of 29
```
